# Inelastic neutron scattering: Yb5Tl3F24, polymorph F1

The nominal charges in Yb5Tl3F24 are Yb +3, Tl +3 and F -1.

The phonons here are calculated in the learned interatomic potential that was used for the structure search.

A neutron that creates a phonon loses that phonon's energy, so the scattering at each momentum transfer Q maps the spectrum. For one mode of angular frequency ω and eigenvector e, the strength is |Σ b·exp(−Q·U·Q/2)·(Q·e)/√m|²·(n + 1)·ħ/(2ω). Σ runs over the primitive cell's N atoms, b is the natural element's coherent scattering length in pymatgen's table, U the atom's mean square displacement, m its mass and n the mode's occupation. The dynamical matrix is taken at Q with the atoms' positions in its phases, so e already holds the phase factor through which the atoms interfere. S(Q, E) is the sum of the strengths in an energy bin, averaged over the directions of Q, and divided by N and by the bin's width. Modes under 0.1 THz are left out.

Polymorph F1 is an ensemble of orderings. This covers ordering S6 (Cm, 32 atoms), ordering F1-3 (P1, 32 atoms), ordering S521 (P1, 32 atoms), ordering F1-2 (Cm, 32 atoms) and ordering F1-5 (Cm, 32 atoms), which stand for 42%, 20%, 19%, 14% and 5% of its weight at 300 K, each for itself and for any uncalculated orderings that are assigned to it.

## Ordering S6

The phonons are the learned potential's, from a supercell of 3488 atoms. In each of 40 shells of Q, 0.25 1/Å thick, 100 vectors were drawn at random. The table gives S(Q, E) in thousandths of fm² per meV and atom, averaged over ranges of Q in 1/Å. Empty rows are skipped. Below the optical modes the scattering comes from few of the vectors, and is the least sure. Warming fills the low modes, but its thermal factor also weakens every one-phonon line, so the warm spectrum can lie under the cold one at high energies.

| Energy (meV) | 20 K, Q 0 to 2 | 20 K, Q 2 to 4 | 20 K, Q 4 to 6 | 20 K, Q 6 to 8 | 20 K, Q 8 to 10 | 300 K, Q 2 to 10 |
| --- | --- | --- | --- | --- | --- | --- |
| 0.0 to 1.8 | 0.1 | 7.4 | 0.2 | 12.9 | 33.8 | 111.8 |
| 1.8 to 3.5 | 0.7 | 6.1 | 20.3 | 25.8 | 58.3 | 170.0 |
| 3.5 to 5.3 | 1.0 | 13.5 | 23.6 | 59.0 | 105.2 | 223.3 |
| 5.3 to 7.1 | 1.7 | 24.1 | 56.4 | 126.3 | 171.8 | 330.1 |
| 7.1 to 8.9 | 2.7 | 32.2 | 66.8 | 130.0 | 245.4 | 336.1 |
| 8.9 to 10.6 | 2.5 | 35.7 | 66.9 | 134.9 | 240.2 | 289.5 |
| 10.6 to 12.4 | 2.4 | 35.0 | 75.0 | 140.5 | 240.6 | 262.0 |
| 12.4 to 14.2 | 2.0 | 24.8 | 57.3 | 112.1 | 169.1 | 173.0 |
| 14.2 to 15.9 | 2.0 | 25.7 | 54.1 | 100.3 | 147.7 | 139.8 |
| 15.9 to 17.7 | 2.5 | 33.8 | 78.6 | 144.3 | 225.6 | 184.9 |
| 17.7 to 19.5 | 1.9 | 25.6 | 59.0 | 109.0 | 165.7 | 129.4 |
| 19.5 to 21.2 | 1.2 | 21.5 | 49.4 | 88.4 | 139.4 | 100.9 |
| 21.2 to 23.0 | 0.7 | 20.2 | 52.2 | 84.6 | 132.9 | 90.8 |
| 23.0 to 24.8 | 1.1 | 26.8 | 71.9 | 110.9 | 154.8 | 110.6 |
| 24.8 to 26.6 | 1.7 | 35.5 | 89.7 | 156.8 | 219.3 | 144.9 |
| 26.6 to 28.3 | 1.6 | 26.4 | 69.1 | 114.9 | 174.8 | 106.0 |
| 28.3 to 30.1 | 1.5 | 18.3 | 52.7 | 90.4 | 131.2 | 77.6 |
| 30.1 to 31.9 | 1.4 | 17.0 | 42.9 | 82.2 | 116.7 | 67.1 |
| 31.9 to 33.6 | 1.7 | 17.1 | 48.2 | 76.8 | 117.7 | 66.2 |
| 33.6 to 35.4 | 2.2 | 22.2 | 55.1 | 97.7 | 141.7 | 79.7 |
| 35.4 to 37.2 | 2.8 | 19.3 | 47.5 | 90.0 | 128.8 | 70.5 |
| 37.2 to 38.9 | 1.9 | 12.7 | 32.9 | 57.2 | 88.5 | 46.6 |
| 38.9 to 40.7 | 1.5 | 7.7 | 19.8 | 36.8 | 52.3 | 27.9 |
| 40.7 to 42.5 | 3.8 | 16.0 | 44.0 | 80.6 | 112.0 | 58.7 |
| 42.5 to 44.3 | 3.1 | 14.2 | 38.1 | 64.9 | 99.1 | 50.3 |
| 44.3 to 46.0 | 1.1 | 7.6 | 18.7 | 33.1 | 47.3 | 24.8 |
| 46.0 to 47.8 | 2.8 | 13.0 | 36.0 | 65.4 | 94.3 | 47.8 |
| 47.8 to 49.6 | 3.2 | 12.5 | 33.6 | 67.3 | 97.9 | 47.6 |
| 49.6 to 51.3 | 2.5 | 7.9 | 23.0 | 42.9 | 62.0 | 30.5 |
| 51.3 to 53.1 | 1.7 | 5.4 | 14.9 | 30.2 | 42.7 | 20.7 |
| 53.1 to 54.9 | 1.7 | 5.1 | 15.3 | 30.0 | 45.5 | 20.9 |
| 54.9 to 56.6 | 1.0 | 3.4 | 9.3 | 17.8 | 26.0 | 12.1 |
| 56.6 to 58.4 | 0.5 | 1.5 | 4.7 | 7.6 | 10.2 | 5.2 |
| 58.4 to 60.2 | 0.8 | 2.8 | 7.8 | 14.6 | 21.4 | 9.9 |
| 60.2 to 62.0 | 1.6 | 4.8 | 13.6 | 24.9 | 37.3 | 17.0 |
| 62.0 to 63.7 | 0.7 | 2.2 | 6.5 | 11.5 | 18.4 | 8.0 |
| 63.7 to 65.5 | 1.0 | 2.7 | 8.7 | 16.2 | 23.0 | 10.4 |
| 65.5 to 67.3 | 1.9 | 5.7 | 17.2 | 28.7 | 42.4 | 19.3 |
| 67.3 to 69.0 | 0.3 | 0.9 | 2.6 | 4.6 | 7.9 | 3.2 |

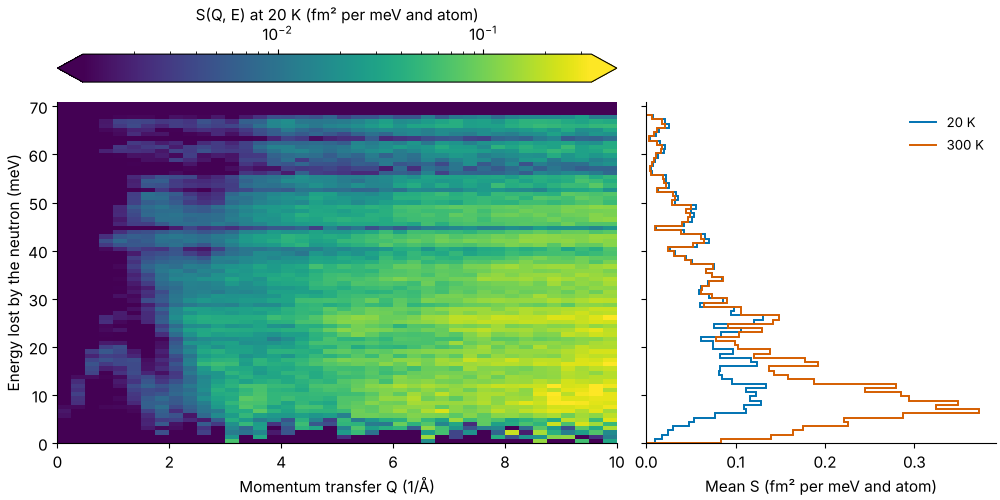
The coherent one-phonon scattering by a powder of ordering S6 at 20 K (left, on a logarithmic scale), and its mean over Q from 2 to 10 1/Å at two temperatures (right). The speckle comes from sampling 100 vectors in each shell of Q.

These are the peaks of the mean spectrum at 20 K. A peak is a bin, 0.89 meV wide, that stands over three combined standard errors above the dip between it and any higher one. The search starts after the first bin that lies wholly above 0.1 THz, and at most the ten highest are listed.

| Energy (meV) | THz | S (fm² per meV and atom) | Standard error of S over ten batches of directions |
| --- | --- | --- | --- |
| 11.9 | 2.89 | 0.1344 | ±0.0035 |
| 16.4 | 3.96 | 0.1237 | ±0.0039 |
| 19.0 | 4.60 | 0.0969 | ±0.0024 |
| 23.5 | 5.67 | 0.1061 | ±0.0027 |
| 26.1 | 6.31 | 0.1304 | ±0.0029 |
| 29.6 | 7.17 | 0.0859 | ±0.0021 |
| 34.1 | 8.24 | 0.0846 | ±0.0019 |
| 36.7 | 8.88 | 0.0759 | ±0.0020 |
| 42.0 | 10.17 | 0.0699 | ±0.0012 |
| 49.1 | 11.88 | 0.0558 | ±0.0014 |

## Ordering F1-3

The phonons are the learned potential's, from a supercell of 3488 atoms. In each of 40 shells of Q, 0.25 1/Å thick, 100 vectors were drawn at random. The table gives S(Q, E) in thousandths of fm² per meV and atom, averaged over ranges of Q in 1/Å. Empty rows are skipped. Below the optical modes the scattering comes from few of the vectors, and is the least sure. Warming fills the low modes, but its thermal factor also weakens every one-phonon line, so the warm spectrum can lie under the cold one at high energies.

| Energy (meV) | 20 K, Q 0 to 2 | 20 K, Q 2 to 4 | 20 K, Q 4 to 6 | 20 K, Q 6 to 8 | 20 K, Q 8 to 10 | 300 K, Q 2 to 10 |
| --- | --- | --- | --- | --- | --- | --- |
| 0.0 to 1.8 | 0.1 | 1.1 | 1.0 | 15.7 | 7.7 | 50.8 |
| 1.8 to 3.5 | 0.3 | 5.9 | 18.5 | 37.9 | 50.1 | 173.6 |
| 3.5 to 5.3 | 0.9 | 11.9 | 23.0 | 77.4 | 95.9 | 231.5 |
| 5.3 to 7.0 | 2.1 | 25.7 | 56.7 | 112.1 | 162.7 | 310.6 |
| 7.0 to 8.8 | 2.8 | 29.9 | 65.0 | 140.1 | 214.6 | 321.4 |
| 8.8 to 10.6 | 2.5 | 35.4 | 81.8 | 141.8 | 240.7 | 305.6 |
| 10.6 to 12.3 | 2.2 | 35.7 | 72.2 | 145.9 | 240.4 | 263.6 |
| 12.3 to 14.1 | 1.8 | 26.8 | 56.7 | 107.3 | 174.7 | 174.7 |
| 14.1 to 15.9 | 1.9 | 21.4 | 46.6 | 102.0 | 150.8 | 136.1 |
| 15.9 to 17.6 | 2.4 | 35.2 | 88.1 | 154.7 | 221.0 | 192.5 |
| 17.6 to 19.4 | 1.9 | 22.7 | 57.7 | 106.5 | 147.8 | 121.4 |
| 19.4 to 21.1 | 1.2 | 18.4 | 50.7 | 92.5 | 136.9 | 101.4 |
| 21.1 to 22.9 | 0.8 | 22.1 | 55.9 | 96.2 | 157.3 | 103.5 |
| 22.9 to 24.7 | 0.9 | 24.9 | 67.2 | 112.1 | 169.3 | 112.2 |
| 24.7 to 26.4 | 1.8 | 32.5 | 87.2 | 148.7 | 212.5 | 138.2 |
| 26.4 to 28.2 | 1.6 | 27.4 | 65.9 | 111.6 | 161.3 | 101.1 |
| 28.2 to 30.0 | 1.4 | 21.8 | 48.9 | 89.1 | 129.9 | 76.9 |
| 30.0 to 31.7 | 1.6 | 20.6 | 54.7 | 92.7 | 128.5 | 77.5 |
| 31.7 to 33.5 | 1.7 | 16.6 | 43.2 | 75.4 | 114.2 | 63.5 |
| 33.5 to 35.2 | 2.3 | 19.0 | 48.7 | 81.6 | 131.9 | 70.3 |
| 35.2 to 37.0 | 2.7 | 20.4 | 51.6 | 88.5 | 130.3 | 71.9 |
| 37.0 to 38.8 | 2.0 | 13.1 | 34.1 | 62.7 | 90.9 | 48.8 |
| 38.8 to 40.5 | 1.5 | 7.7 | 22.2 | 37.7 | 56.5 | 29.7 |
| 40.5 to 42.3 | 3.5 | 16.8 | 44.7 | 75.0 | 118.5 | 59.2 |
| 42.3 to 44.1 | 3.3 | 15.7 | 42.3 | 74.9 | 113.1 | 57.2 |
| 44.1 to 45.8 | 1.2 | 6.6 | 17.7 | 34.1 | 44.8 | 23.9 |
| 45.8 to 47.6 | 2.2 | 9.6 | 25.3 | 50.6 | 74.5 | 36.5 |
| 47.6 to 49.3 | 3.2 | 12.4 | 33.1 | 65.0 | 93.5 | 46.1 |
| 49.3 to 51.1 | 2.6 | 9.1 | 25.2 | 47.8 | 71.3 | 34.3 |
| 51.1 to 52.9 | 2.1 | 7.4 | 21.6 | 41.1 | 57.4 | 28.4 |
| 52.9 to 54.6 | 1.7 | 5.5 | 15.7 | 31.0 | 42.5 | 20.7 |
| 54.6 to 56.4 | 1.0 | 3.7 | 11.1 | 19.1 | 32.6 | 14.1 |
| 56.4 to 58.2 | 0.3 | 1.7 | 3.6 | 6.6 | 11.3 | 4.9 |
| 58.2 to 59.9 | 1.0 | 3.3 | 8.6 | 16.1 | 20.2 | 10.4 |
| 59.9 to 61.7 | 1.0 | 2.9 | 8.9 | 15.6 | 23.3 | 10.7 |
| 61.7 to 63.4 | 1.2 | 3.6 | 10.2 | 18.2 | 27.2 | 12.4 |
| 63.4 to 65.2 | 1.6 | 4.8 | 13.6 | 24.7 | 35.7 | 16.3 |
| 65.2 to 67.0 | 1.3 | 3.9 | 10.9 | 18.0 | 29.8 | 12.8 |
| 67.0 to 68.7 | 0.5 | 1.7 | 4.9 | 8.4 | 12.6 | 5.6 |

These are the peaks of the mean spectrum at 20 K. A peak is a bin, 0.88 meV wide, that stands over three combined standard errors above the dip between it and any higher one. The search starts after the first bin that lies wholly above 0.1 THz, and at most the ten highest are listed.

| Energy (meV) | THz | S (fm² per meV and atom) | Standard error of S over ten batches of directions |
| --- | --- | --- | --- |
| 11.9 | 2.88 | 0.1318 | ±0.0041 |
| 17.2 | 4.16 | 0.1273 | ±0.0037 |
| 23.4 | 5.65 | 0.1079 | ±0.0018 |
| 26.0 | 6.29 | 0.1238 | ±0.0025 |
| 35.7 | 8.63 | 0.0752 | ±0.0017 |
| 41.9 | 10.12 | 0.0695 | ±0.0012 |
| 48.9 | 11.83 | 0.0533 | ±0.0009 |
| 64.8 | 15.66 | 0.0208 | ±0.0006 |
| 66.5 | 16.09 | 0.0169 | ±0.0006 |

## Ordering S521

The phonons are the learned potential's, from a supercell of 3488 atoms. In each of 40 shells of Q, 0.25 1/Å thick, 100 vectors were drawn at random. The table gives S(Q, E) in thousandths of fm² per meV and atom, averaged over ranges of Q in 1/Å. Empty rows are skipped. Below the optical modes the scattering comes from few of the vectors, and is the least sure. Warming fills the low modes, but its thermal factor also weakens every one-phonon line, so the warm spectrum can lie under the cold one at high energies.

| Energy (meV) | 20 K, Q 0 to 2 | 20 K, Q 2 to 4 | 20 K, Q 4 to 6 | 20 K, Q 6 to 8 | 20 K, Q 8 to 10 | 300 K, Q 2 to 10 |
| --- | --- | --- | --- | --- | --- | --- |
| 0.0 to 1.8 | 0.1 | 1.4 | 0.6 | 15.9 | 8.2 | 52.8 |
| 1.8 to 3.5 | 0.3 | 5.7 | 17.2 | 42.1 | 46.6 | 172.8 |
| 3.5 to 5.3 | 0.9 | 13.0 | 25.0 | 76.7 | 98.9 | 238.5 |
| 5.3 to 7.1 | 2.1 | 25.1 | 57.0 | 113.0 | 170.3 | 316.5 |
| 7.1 to 8.8 | 2.8 | 30.6 | 67.4 | 141.4 | 207.6 | 319.8 |
| 8.8 to 10.6 | 2.5 | 34.6 | 78.5 | 144.6 | 240.0 | 302.8 |
| 10.6 to 12.3 | 2.3 | 36.9 | 75.6 | 141.7 | 240.6 | 263.5 |
| 12.3 to 14.1 | 1.8 | 25.8 | 53.8 | 107.4 | 181.2 | 175.3 |
| 14.1 to 15.9 | 1.9 | 21.4 | 48.2 | 102.8 | 149.2 | 136.1 |
| 15.9 to 17.6 | 2.4 | 35.2 | 89.1 | 157.6 | 223.1 | 194.7 |
| 17.6 to 19.4 | 1.9 | 22.7 | 57.4 | 105.8 | 147.3 | 120.5 |
| 19.4 to 21.2 | 1.2 | 18.8 | 51.7 | 94.7 | 140.4 | 103.4 |
| 21.2 to 22.9 | 0.8 | 21.1 | 55.7 | 93.4 | 151.0 | 100.2 |
| 22.9 to 24.7 | 0.9 | 25.6 | 67.3 | 111.0 | 175.6 | 113.7 |
| 24.7 to 26.5 | 1.8 | 33.5 | 87.2 | 152.3 | 211.4 | 139.1 |
| 26.5 to 28.2 | 1.5 | 25.7 | 62.4 | 110.2 | 155.2 | 97.3 |
| 28.2 to 30.0 | 1.5 | 23.1 | 52.8 | 90.0 | 138.2 | 80.7 |
| 30.0 to 31.8 | 1.6 | 18.3 | 47.1 | 83.1 | 113.5 | 68.3 |
| 31.8 to 33.5 | 1.7 | 18.0 | 49.1 | 83.2 | 126.3 | 70.4 |
| 33.5 to 35.3 | 2.1 | 18.6 | 46.0 | 81.3 | 125.2 | 67.6 |
| 35.3 to 37.0 | 2.9 | 21.4 | 53.8 | 89.1 | 135.6 | 74.1 |
| 37.0 to 38.8 | 1.9 | 13.1 | 34.7 | 61.9 | 86.1 | 47.7 |
| 38.8 to 40.6 | 1.7 | 8.0 | 23.2 | 39.8 | 62.8 | 31.8 |
| 40.6 to 42.3 | 3.4 | 16.4 | 42.7 | 74.9 | 115.5 | 57.8 |
| 42.3 to 44.1 | 3.3 | 14.7 | 42.4 | 72.1 | 111.4 | 55.8 |
| 44.1 to 45.9 | 1.2 | 7.5 | 18.3 | 35.8 | 48.5 | 25.5 |
| 45.9 to 47.6 | 2.3 | 9.6 | 26.0 | 51.8 | 73.0 | 36.6 |
| 47.6 to 49.4 | 3.0 | 12.2 | 32.2 | 62.2 | 89.7 | 44.3 |
| 49.4 to 51.2 | 2.5 | 8.6 | 24.4 | 48.5 | 70.0 | 33.9 |
| 51.2 to 52.9 | 2.1 | 7.4 | 20.7 | 38.9 | 54.6 | 27.1 |
| 52.9 to 54.7 | 1.7 | 5.7 | 16.1 | 31.3 | 46.3 | 21.7 |
| 54.7 to 56.5 | 1.0 | 3.5 | 10.8 | 18.3 | 31.0 | 13.5 |
| 56.5 to 58.2 | 0.3 | 1.8 | 3.3 | 7.0 | 10.6 | 4.8 |
| 58.2 to 60.0 | 1.0 | 3.4 | 9.0 | 15.6 | 21.3 | 10.5 |
| 60.0 to 61.7 | 1.0 | 2.8 | 8.8 | 15.5 | 22.7 | 10.5 |
| 61.7 to 63.5 | 1.1 | 3.6 | 9.6 | 17.8 | 26.1 | 11.9 |
| 63.5 to 65.3 | 1.9 | 5.3 | 14.9 | 26.8 | 39.7 | 17.8 |
| 65.3 to 67.0 | 1.2 | 3.7 | 10.9 | 17.0 | 27.7 | 12.1 |
| 67.0 to 68.8 | 0.5 | 1.5 | 4.2 | 7.4 | 11.3 | 5.0 |

These are the peaks of the mean spectrum at 20 K. A peak is a bin, 0.88 meV wide, that stands over three combined standard errors above the dip between it and any higher one. The search starts after the first bin that lies wholly above 0.1 THz, and at most the ten highest are listed.

| Energy (meV) | THz | S (fm² per meV and atom) | Standard error of S over ten batches of directions |
| --- | --- | --- | --- |
| 11.9 | 2.88 | 0.1324 | ±0.0028 |
| 17.2 | 4.16 | 0.1269 | ±0.0030 |
| 23.4 | 5.65 | 0.1098 | ±0.0014 |
| 25.1 | 6.08 | 0.1228 | ±0.0027 |
| 35.7 | 8.64 | 0.0769 | ±0.0014 |
| 41.9 | 10.13 | 0.0689 | ±0.0010 |
| 49.0 | 11.84 | 0.0521 | ±0.0008 |
| 59.5 | 14.40 | 0.0149 | ±0.0007 |
| 64.8 | 15.68 | 0.0251 | ±0.0009 |

## Ordering F1-2

The phonons are the learned potential's, from a supercell of 3488 atoms. In each of 40 shells of Q, 0.25 1/Å thick, 100 vectors were drawn at random. The table gives S(Q, E) in thousandths of fm² per meV and atom, averaged over ranges of Q in 1/Å. Empty rows are skipped. Below the optical modes the scattering comes from few of the vectors, and is the least sure. Warming fills the low modes, but its thermal factor also weakens every one-phonon line, so the warm spectrum can lie under the cold one at high energies.

| Energy (meV) | 20 K, Q 0 to 2 | 20 K, Q 2 to 4 | 20 K, Q 4 to 6 | 20 K, Q 6 to 8 | 20 K, Q 8 to 10 | 300 K, Q 2 to 10 |
| --- | --- | --- | --- | --- | --- | --- |
| 0.0 to 1.8 | 0.2 | 4.7 | 0.2 | 13.2 | 20.8 | 74.8 |
| 1.8 to 3.5 | 0.6 | 7.6 | 24.9 | 22.5 | 77.2 | 204.3 |
| 3.5 to 5.3 | 1.0 | 14.4 | 27.5 | 62.1 | 101.1 | 229.6 |
| 5.3 to 7.1 | 1.9 | 23.7 | 55.8 | 127.9 | 176.0 | 331.6 |
| 7.1 to 8.9 | 2.6 | 32.7 | 68.5 | 137.1 | 249.2 | 343.6 |
| 8.9 to 10.6 | 2.4 | 36.5 | 65.4 | 130.3 | 243.3 | 285.5 |
| 10.6 to 12.4 | 2.4 | 35.1 | 80.6 | 149.8 | 242.5 | 270.5 |
| 12.4 to 14.2 | 2.0 | 25.0 | 54.6 | 111.3 | 170.8 | 170.7 |
| 14.2 to 16.0 | 1.9 | 25.0 | 51.8 | 98.0 | 143.0 | 134.3 |
| 16.0 to 17.7 | 2.6 | 36.0 | 81.4 | 152.3 | 238.2 | 193.5 |
| 17.7 to 19.5 | 1.8 | 23.0 | 54.1 | 101.2 | 151.4 | 118.2 |
| 19.5 to 21.3 | 1.1 | 21.5 | 49.6 | 87.0 | 131.1 | 97.7 |
| 21.3 to 23.1 | 0.9 | 23.6 | 60.8 | 98.9 | 159.9 | 106.4 |
| 23.1 to 24.8 | 1.0 | 23.2 | 66.0 | 99.1 | 134.1 | 97.8 |
| 24.8 to 26.6 | 1.8 | 35.8 | 90.7 | 155.8 | 222.9 | 145.1 |
| 26.6 to 28.4 | 1.8 | 27.5 | 71.1 | 120.9 | 183.0 | 109.3 |
| 28.4 to 30.2 | 1.5 | 17.7 | 51.7 | 93.6 | 131.6 | 77.7 |
| 30.2 to 31.9 | 1.4 | 15.8 | 39.8 | 74.3 | 106.5 | 60.7 |
| 31.9 to 33.7 | 2.0 | 19.6 | 50.1 | 87.1 | 132.0 | 72.9 |
| 33.7 to 35.5 | 2.2 | 21.5 | 53.0 | 93.4 | 134.7 | 76.0 |
| 35.5 to 37.3 | 2.8 | 18.3 | 45.7 | 78.6 | 120.9 | 64.6 |
| 37.3 to 39.0 | 1.8 | 11.5 | 31.6 | 59.0 | 84.6 | 45.0 |
| 39.0 to 40.8 | 1.6 | 8.2 | 22.2 | 39.9 | 56.1 | 30.0 |
| 40.8 to 42.6 | 4.0 | 17.9 | 45.9 | 85.6 | 118.7 | 62.3 |
| 42.6 to 44.4 | 2.5 | 12.0 | 33.3 | 54.2 | 84.7 | 42.8 |
| 44.4 to 46.1 | 1.6 | 9.4 | 24.0 | 43.0 | 61.1 | 31.8 |
| 46.1 to 47.9 | 2.7 | 11.8 | 32.0 | 62.7 | 85.8 | 43.9 |
| 47.9 to 49.7 | 2.7 | 10.5 | 29.6 | 53.9 | 84.7 | 39.9 |
| 49.7 to 51.5 | 2.4 | 8.4 | 22.4 | 42.9 | 62.1 | 30.3 |
| 51.5 to 53.2 | 2.2 | 7.0 | 20.9 | 40.1 | 59.1 | 28.0 |
| 53.2 to 55.0 | 1.4 | 4.0 | 12.4 | 24.4 | 34.5 | 16.4 |
| 55.0 to 56.8 | 0.9 | 3.4 | 9.0 | 17.5 | 26.0 | 11.9 |
| 56.8 to 58.6 | 0.5 | 1.7 | 5.8 | 8.9 | 13.2 | 6.4 |
| 58.6 to 60.3 | 0.9 | 3.1 | 9.1 | 15.9 | 24.2 | 11.0 |
| 60.3 to 62.1 | 1.2 | 3.7 | 10.0 | 19.1 | 29.1 | 12.9 |
| 62.1 to 63.9 | 0.8 | 2.3 | 6.3 | 13.6 | 18.3 | 8.4 |
| 63.9 to 65.7 | 1.2 | 3.6 | 11.8 | 18.2 | 28.4 | 12.7 |
| 65.7 to 67.4 | 1.7 | 5.3 | 15.4 | 26.9 | 38.3 | 17.5 |
| 67.4 to 69.2 | 0.4 | 0.9 | 2.8 | 5.1 | 8.6 | 3.5 |

These are the peaks of the mean spectrum at 20 K. A peak is a bin, 0.89 meV wide, that stands over three combined standard errors above the dip between it and any higher one. The search starts after the first bin that lies wholly above 0.1 THz, and at most the ten highest are listed.

| Energy (meV) | THz | S (fm² per meV and atom) | Standard error of S over ten batches of directions |
| --- | --- | --- | --- |
| 11.1 | 2.68 | 0.1290 | ±0.0024 |
| 16.4 | 3.97 | 0.1368 | ±0.0044 |
| 23.5 | 5.69 | 0.1014 | ±0.0039 |
| 25.3 | 6.11 | 0.1291 | ±0.0029 |
| 33.3 | 8.05 | 0.0809 | ±0.0016 |
| 41.3 | 9.98 | 0.0670 | ±0.0021 |
| 45.7 | 11.05 | 0.0423 | ±0.0010 |
| 47.5 | 11.48 | 0.0593 | ±0.0012 |
| 51.9 | 12.55 | 0.0376 | ±0.0017 |
| 66.1 | 15.98 | 0.0229 | ±0.0004 |

## Ordering F1-5

The phonons are the learned potential's, from a supercell of 3488 atoms. In each of 40 shells of Q, 0.25 1/Å thick, 100 vectors were drawn at random. The table gives S(Q, E) in thousandths of fm² per meV and atom, averaged over ranges of Q in 1/Å. Empty rows are skipped. Below the optical modes the scattering comes from few of the vectors, and is the least sure. Warming fills the low modes, but its thermal factor also weakens every one-phonon line, so the warm spectrum can lie under the cold one at high energies.

| Energy (meV) | 20 K, Q 0 to 2 | 20 K, Q 2 to 4 | 20 K, Q 4 to 6 | 20 K, Q 6 to 8 | 20 K, Q 8 to 10 | 300 K, Q 2 to 10 |
| --- | --- | --- | --- | --- | --- | --- |
| 0.0 to 1.8 | 0.2 | 3.9 | 0.1 | 11.6 | 25.6 | 82.8 |
| 1.8 to 3.6 | 0.7 | 7.8 | 24.4 | 25.7 | 71.4 | 200.8 |
| 3.6 to 5.4 | 1.0 | 14.2 | 24.5 | 64.3 | 109.7 | 235.3 |
| 5.4 to 7.1 | 1.8 | 24.7 | 58.9 | 128.6 | 170.3 | 331.1 |
| 7.1 to 8.9 | 2.5 | 31.5 | 66.3 | 135.3 | 244.7 | 335.6 |
| 8.9 to 10.7 | 2.5 | 37.2 | 69.8 | 131.4 | 248.1 | 292.5 |
| 10.7 to 12.5 | 2.3 | 35.1 | 72.9 | 142.2 | 236.0 | 257.3 |
| 12.5 to 14.3 | 1.9 | 22.7 | 56.8 | 107.1 | 160.5 | 164.0 |
| 14.3 to 16.1 | 2.0 | 25.1 | 49.2 | 100.0 | 142.5 | 133.4 |
| 16.1 to 17.8 | 2.5 | 35.3 | 83.5 | 151.1 | 237.7 | 193.4 |
| 17.8 to 19.6 | 1.8 | 23.8 | 53.7 | 100.5 | 151.8 | 118.1 |
| 19.6 to 21.4 | 1.1 | 21.3 | 49.7 | 89.7 | 137.9 | 100.1 |
| 21.4 to 23.2 | 0.9 | 24.7 | 63.8 | 99.7 | 160.7 | 108.3 |
| 23.2 to 25.0 | 1.0 | 22.5 | 61.3 | 95.1 | 128.0 | 92.8 |
| 25.0 to 26.8 | 1.9 | 38.2 | 97.5 | 167.2 | 243.8 | 156.5 |
| 26.8 to 28.5 | 1.6 | 24.8 | 65.8 | 112.4 | 161.0 | 99.3 |
| 28.5 to 30.3 | 1.3 | 17.6 | 49.7 | 87.2 | 126.8 | 74.5 |
| 30.3 to 32.1 | 1.6 | 17.8 | 45.6 | 85.5 | 125.7 | 70.9 |
| 32.1 to 33.9 | 1.8 | 19.4 | 52.1 | 86.8 | 131.9 | 73.8 |
| 33.9 to 35.7 | 2.5 | 19.7 | 49.3 | 86.1 | 122.7 | 69.4 |
| 35.7 to 37.5 | 2.4 | 17.8 | 44.6 | 83.1 | 120.9 | 65.4 |
| 37.5 to 39.2 | 1.8 | 11.8 | 30.5 | 54.3 | 84.3 | 43.9 |
| 39.2 to 41.0 | 2.2 | 9.4 | 25.5 | 45.3 | 63.8 | 33.9 |
| 41.0 to 42.8 | 3.5 | 16.4 | 42.5 | 80.2 | 111.5 | 58.2 |
| 42.8 to 44.6 | 2.3 | 11.4 | 30.6 | 49.2 | 76.4 | 39.0 |
| 44.6 to 46.4 | 1.5 | 8.4 | 22.2 | 38.6 | 55.6 | 28.9 |
| 46.4 to 48.2 | 2.9 | 12.7 | 33.5 | 66.3 | 92.8 | 46.8 |
| 48.2 to 49.9 | 2.8 | 10.6 | 30.4 | 55.7 | 84.6 | 40.6 |
| 49.9 to 51.7 | 2.5 | 8.4 | 22.2 | 42.3 | 60.8 | 29.9 |
| 51.7 to 53.5 | 2.0 | 6.4 | 19.5 | 40.1 | 56.7 | 27.0 |
| 53.5 to 55.3 | 1.6 | 4.7 | 13.9 | 26.2 | 39.9 | 18.4 |
| 55.3 to 57.1 | 0.7 | 2.5 | 6.4 | 13.1 | 19.1 | 8.8 |
| 57.1 to 58.9 | 0.5 | 1.8 | 6.1 | 9.2 | 12.0 | 6.3 |
| 58.9 to 60.7 | 1.0 | 3.4 | 9.1 | 15.9 | 25.3 | 11.4 |
| 60.7 to 62.4 | 1.0 | 3.2 | 9.2 | 17.2 | 24.1 | 11.2 |
| 62.4 to 64.2 | 1.6 | 4.5 | 13.5 | 25.2 | 37.2 | 16.6 |
| 64.2 to 66.0 | 1.5 | 4.2 | 12.5 | 22.4 | 33.7 | 14.9 |
| 66.0 to 67.8 | 0.7 | 2.1 | 6.7 | 9.8 | 15.6 | 7.0 |
| 67.8 to 69.6 | 0.4 | 1.2 | 3.3 | 6.2 | 9.1 | 4.0 |

These are the peaks of the mean spectrum at 20 K. A peak is a bin, 0.89 meV wide, that stands over three combined standard errors above the dip between it and any higher one. The search starts after the first bin that lies wholly above 0.1 THz, and at most the ten highest are listed.

| Energy (meV) | THz | S (fm² per meV and atom) | Standard error of S over ten batches of directions |
| --- | --- | --- | --- |
| 8.5 | 2.05 | 0.1314 | ±0.0068 |
| 16.5 | 3.99 | 0.1451 | ±0.0047 |
| 21.0 | 5.07 | 0.0818 | ±0.0019 |
| 22.7 | 5.50 | 0.1033 | ±0.0040 |
| 26.3 | 6.36 | 0.1368 | ±0.0037 |
| 41.5 | 10.03 | 0.0632 | ±0.0015 |
| 47.7 | 11.54 | 0.0555 | ±0.0012 |
| 52.2 | 12.62 | 0.0343 | ±0.0015 |
| 62.9 | 15.20 | 0.0243 | ±0.0009 |
| 65.6 | 15.85 | 0.0197 | ±0.0005 |

## Limits

As a test, six supercells were drawn from the harmonic phonons' own distribution of displacements, with zero-point motion. This is the rms force that the harmonic constants miss in them, as a share of the whole, at the first of 100, 300 and 600 K where it passes 40%. The test's supercell is smaller than the phonons', and has harmonic constants of its own. A large share need not shift an element's mean frequency much.

| T (K) | All atoms of ordering S6 | F | Yb | Tl |
| --- | --- | --- | --- | --- |
| 600 | 36% | 34% | 34% | 41% |

| T (K) | All atoms of ordering F1-3 | F | Yb | Tl |
| --- | --- | --- | --- | --- |
| 600 | 37% | 34% | 37% | 47% |

| T (K) | All atoms of ordering S521 | F | Yb | Tl |
| --- | --- | --- | --- | --- |
| 600 | 35% | 33% | 34% | 41% |

| T (K) | All atoms of ordering F1-2 | F | Yb | Tl |
| --- | --- | --- | --- | --- |
| 600 | 37% | 35% | 37% | 43% |

| T (K) | All atoms of ordering F1-5 | F | Yb | Tl |
| --- | --- | --- | --- | --- |
| 600 | 35% | 33% | 35% | 41% |

The bars cover the sampling alone. Incoherent scattering, absorption, scattering by several phonons and the modes' widths are left out, as is which Q and E an instrument can reach. For Tl in ordering S6 41% of the rms force isn't harmonic at 600 K, so that element's motion is rough from there. For Tl in ordering F1-3 47% of the rms force isn't harmonic at 600 K, so that element's motion is rough from there. For Tl in ordering S521 41% of the rms force isn't harmonic at 600 K, so that element's motion is rough from there. For Tl in ordering F1-2 43% of the rms force isn't harmonic at 600 K, so that element's motion is rough from there. For Tl in ordering F1-5 41% of the rms force isn't harmonic at 600 K, so that element's motion is rough from there. No separate long-range electric term is added to the phonons, so the splitting of longitudinal from transverse optical modes is missing at Γ and rough near it. The potential has no spins, and magnetic scattering is left out.
